# Growing a film: the amorphous limit and substrates: Co12PbO19, polymorph S1

The nominal charges in Co12PbO19 are Co +3, Pb +2 and O -2.

Five copies of S1, of 128 atoms each, were melted in the learned potential at 2500 K, which is superheated and no melting point, and held there for 8 ps. Each liquid was relaxed as it stood, and also cooled from 1875 to 500 K at 43 K/ps and then relaxed.

To melt it, the crystal was expanded and heated in steps. The slowest element's mean square displacement in each step, as the median of the five, and then in each held liquid over its second half:
```
1200 K  0.22 Å²
1600 K  0.45 Å²
2000 K  1.32 Å²
2500 K  5.10 Å²
in the liquids: 12.6 12.9 7.5 16.5 11.5 Å²
```

Energies in meV/atom at 0 K. Strongest Bragg peak (S1 has 0.89; above 0.5 not counted as a glass). Share of the nominal anions bonded to another one.
```
melt  quench   E - E(S1)  V/V(S1)  Bragg peak  paired anions
   1  at once     +315.0     1.16        0.17           0.08
   2  at once     +342.2     1.19        0.23           0.05
   3  at once     +316.4     1.21        0.24           0.08
   4  at once     +327.7     1.21        0.19           0.11
   5  at once     +334.8     1.17        0.23           0.08
   1  cooled      +245.3     1.14        0.24           0.05
   2  cooled      +264.0     1.20        0.23           0.03
   3  cooled      +209.9     1.09        0.19           0.00
   4  cooled      +226.3     1.11        0.21           0.03
   5  cooled      +224.8     1.14        0.63           0.05  crystallised, left out
at once: 5 glasses, lowest +315.0, mean +327.2, standard deviation 11.7
cooled: 4 glasses, lowest +209.9, mean +236.4, standard deviation 23.4
```

The samples are small and were cooled in picoseconds, so a real amorphous film would lie lower, and the limit is an upper bound. The standard deviation is between melts, and leaves out the error of the potential. Only lattices were compared, with nothing calculated of the interface or of reactions at it. Matches in large cells often arise by chance. The glasses have more bonds between anions than the crystal, so they aren't quite the same compound in another arrangement.

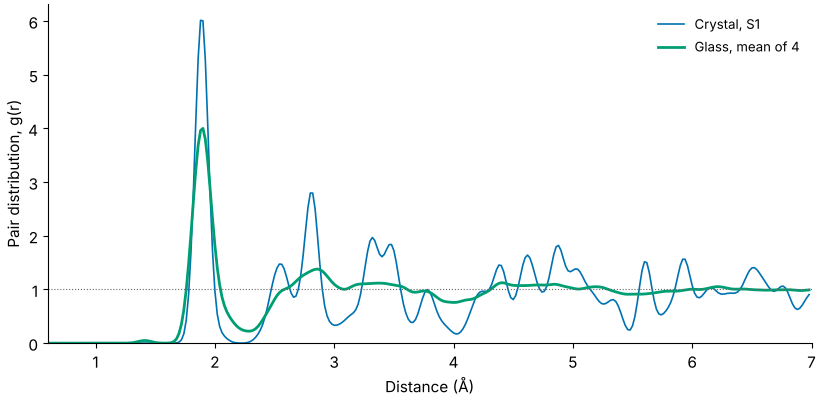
The pair distribution of all atoms in S1 and in the cooled glasses, broadened by 0.05 Å.

Each close polymorph's matches follow. Planes are indexed in the conventional cell on the first line, and a positive strain stretches the film.

```
S1: R3m, a b c 5.601 5.601 65.564, angles 90.0 90.0 120.0, from DFT
substrate  face        film plane  cells, film:substrate  area (Å²)  film's strains (%)
ZnO        (0 0 0 1)   (0 0 1)                       1:3       27.1  -0.08 -0.08
Pt         (1 1 1)     (0 0 1)                       1:4       26.7  -0.80 -0.80
SrTiO3     (1 1 1)     (0 0 1)                       1:1       26.3  -1.60 -1.60
KTaO3      (1 1 1)     (0 0 1)                       1:1       27.5  +0.55 +0.55
MgAl2O4    (1 1 1)     (0 0 1)                       1:1       28.2  +1.81 +1.81
GaP        (0 0 1)     (0 1 2)                       1:8      118.3  -1.52 -2.89
substrates that match: 7 of 29, the first 6 shown
```

```
S2: P3m1, a b c 5.634 5.634 11.073, angles 90.0 90.0 120.0, from DFT
substrate  face        film plane  cells, film:substrate  area (Å²)  film's strains (%)
ZnO        (0 0 0 1)   (0 0 1)                       1:3       27.1  -0.67 -0.67
Pt         (1 1 1)     (0 0 1)                       1:4       26.7  -1.38 -1.38
SrTiO3     (1 1 1)     (0 0 1)                       1:1       26.3  -2.17 -2.17
KTaO3      (1 1 1)     (0 0 1)                       1:1       27.5  -0.04 -0.04
MgAl2O4    (1 1 1)     (0 0 1)                       1:1       28.2  +1.22 +1.22
NaCl       (0 0 1)     (1 0 0)                       1:4       61.6  +0.27 -1.46
substrates that match: 9 of 29, the first 6 shown
```

```
S3: Cm, a b c 9.749 5.607 22.270, angles 90.0 96.1 90.0, from DFT
substrate  face        film plane  cells, film:substrate  area (Å²)  film's strains (%)
ZnO        (0 0 0 1)   (0 0 1)                       1:3       27.1  -0.19 -0.58
Pt         (1 1 1)     (0 0 1)                       1:4       26.7  -0.91 -1.29
SrTiO3     (1 1 1)     (0 0 1)                       1:1       26.3  -1.70 -2.08
KTaO3      (1 1 1)     (0 0 1)                       1:1       27.5  +0.44 +0.05
MgAl2O4    (1 1 1)     (0 0 1)                       1:1       28.2  +1.71 +1.31
GaP        (0 0 1)     (1 0 0)                       1:8      118.3  -2.31 -2.99
substrates that match: 6 of 29
```

```
S6: Cm, a b c 9.790 5.603 22.084, angles 90.0 95.8 90.0, from DFT
substrate  face        film plane  cells, film:substrate  area (Å²)  film's strains (%)
ZnO        (0 0 0 1)   (0 0 1)                       1:3       27.1  -0.13 -0.99
Pt         (1 1 1)     (0 0 1)                       1:4       26.7  -0.85 -1.70
SrTiO3     (1 1 1)     (0 0 1)                       1:1       26.3  -1.65 -2.49
KTaO3      (1 1 1)     (0 0 1)                       1:1       27.5  +0.50 -0.37
MgAl2O4    (1 1 1)     (0 0 1)                       1:1       28.2  +1.76 +0.89
GaP        (0 0 1)     (1 0 0)                       1:8      118.3  -1.48 -2.93
substrates that match: 6 of 29
```

```
S5: Cm, a b c 9.723 5.619 22.325, angles 90.0 94.5 90.0, from DFT
substrate  face        film plane  cells, film:substrate  area (Å²)  film's strains (%)
ZnO        (0 0 0 1)   (0 0 1)                       1:3       27.1  -0.31 -0.42
Pt         (1 1 1)     (0 0 1)                       1:4       26.7  -1.02 -1.13
SrTiO3     (1 1 1)     (0 0 1)                       1:1       26.3  -1.82 -1.93
KTaO3      (1 1 1)     (0 0 1)                       1:1       27.5  +0.32 +0.21
MgAl2O4    (1 1 1)     (0 0 1)                       1:1       28.2  +1.58 +1.47
substrates that match: 5 of 29
```

```
S8: Cm, a b c 9.745 5.607 22.614, angles 90.0 101.7 90.0, from DFT
substrate  face        film plane  cells, film:substrate  area (Å²)  film's strains (%)
ZnO        (0 0 0 1)   (0 0 1)                       1:3       27.1  -0.19 -0.54
Pt         (1 1 1)     (0 0 1)                       1:4       26.7  -0.90 -1.25
SrTiO3     (1 1 1)     (0 0 1)                       1:1       26.3  -1.70 -2.05
KTaO3      (1 1 1)     (0 0 1)                       1:1       27.5  +0.44 +0.09
MgAl2O4    (1 1 1)     (0 0 1)                       1:1       28.2  +1.71 +1.35
substrates that match: 5 of 29
```

```
S7: Cm, a b c 9.718 5.621 21.869, angles 90.0 93.9 90.0, from DFT
substrate  face        film plane  cells, film:substrate  area (Å²)  film's strains (%)
ZnO        (0 0 0 1)   (0 0 1)                       1:3       27.1  -0.26 -0.44
Pt         (1 1 1)     (0 0 1)                       1:4       26.7  -0.97 -1.15
SrTiO3     (1 1 1)     (0 0 1)                       1:1       26.3  -1.77 -1.95
KTaO3      (1 1 1)     (0 0 1)                       1:1       27.5  +0.37 +0.19
MgAl2O4    (1 1 1)     (0 0 1)                       1:1       28.2  +1.64 +1.46
substrates that match: 5 of 29
```

```
S4: Cm, a b c 9.744 5.617 22.747, angles 90.0 102.4 90.0, from DFT
substrate  face        film plane  cells, film:substrate  area (Å²)  film's strains (%)
ZnO        (0 0 0 1)   (0 0 1)                       1:3       27.1  -0.37 -0.53
Pt         (1 1 1)     (0 0 1)                       1:4       26.7  -1.08 -1.24
SrTiO3     (1 1 1)     (0 0 1)                       1:1       26.3  -1.88 -2.04
KTaO3      (1 1 1)     (0 0 1)                       1:1       27.5  +0.26 +0.10
MgAl2O4    (1 1 1)     (0 0 1)                       1:1       28.2  +1.52 +1.36
substrates that match: 5 of 29
```

Those substrates' conventional cells, in Å, as relaxed in r²SCAN+rVV10:
```
ZnO      P6_3mc    3.231 3.231 5.201
Pt       Fm-3m     3.929 3.929 3.929
SrTiO3   Pm-3m     3.897 3.897 3.897
KTaO3    Pm-3m     3.982 3.982 3.982
MgAl2O4  Fd-3m     8.064 8.064 8.064
GaP      F-43m     5.439 5.439 5.439
NaCl     Fm-3m     5.551 5.551 5.551
```
